# The gap against temperature: Na5SbO, polymorph S1

The nominal charges in Na5SbO are Na +1, Sb -3 and O -2.

## The gap against temperature of Na5SbO in polymorph S1

Structure: S1 (Pnma), 28 atoms

Atoms move even at 0 K, and that moves the band edges. The shift is found here by freezing the motion. In a supercell every phonon is given its root mean square amplitude at a temperature, with a random sign, and DFT gives the levels of that one arrangement. Each pattern of signs is calculated forward and reversed, which cancels every term that is odd in the displacements, and several patterns show how much is left of the cross terms between modes. The same signs serve at every temperature. Freezing the atoms is sound between levels that lie far more than a phonon's energy apart, and is rough for closer ones.

The levels are from VASP with r²SCAN+rVV10 at a cutoff of 500 eV. The density is summed at the one wave vector (¼, ¼, ¼) of the supercell, which can split degenerate levels a little, and the wave vectors of the band edges are added with no weight. The weighted point alone sets the Fermi level, so the occupations that VASP prints at the others mean nothing, and the edges are found by counting bands. Only differences from the same supercell at rest are used. A single edge's shift is measured from the cell's mean electrostatic potential, and only the gap's is free of that reference.

### The supercells and their phonons

A displaced supercell samples only the phonons whose waves fit it, so it should be wide in every direction. Among the multiples of the cell of its size, the roundest was taken, and a smaller one to show how much the size matters.

| Supercell | Atoms | Rows, in the cell's vectors | Lengths (Å) | Volume (Å³) |
| --- | --- | --- | --- | --- |
| Main | 112 | 0 −2 0; 2 1 0; 0 0 1 | 12.63, 13.42, 15.89 | 2377 |
| Small | 56 | −1 −1 0; −1 1 0; 0 0 −1 | 8.66, 8.66, 15.89 | 1188 |

The phonons come from PET-MAD, a potential learned from r²SCAN, which is the one meant here unless another is named, by displacements of 0.02 Å at DFT's lattice. Its atoms were first relaxed, and moved by at most 0.051 Å. The modes are then laid on DFT's own positions. All of that took 83 s of wall time on 16 virtual x86-64 CPUs (AMD EPYC), loading included. The main supercell has 333 modes besides the translations, all real. Their frequencies in THz are:

```
1.39 1.53 1.58 1.67 1.68 1.70 1.71 1.80 1.87 1.87 1.88 1.88 2.00 2.00 2.00 2.00
2.02 2.02 2.05 2.11 2.11 2.17 2.17 2.18 2.18 2.29 2.29 2.30 2.30 2.31 2.31 2.34
2.36 2.37 2.37 2.37 2.38 2.38 2.38 2.39 2.40 2.42 2.42 2.42 2.43 2.43 2.48 2.48
2.53 2.53 2.62 2.72 2.73 2.79 2.80 2.81 2.81 2.82 2.83 2.83 2.86 2.86 2.87 2.87
2.87 2.88 2.90 2.95 2.96 3.04 3.04 3.05 3.06 3.06 3.08 3.10 3.13 3.14 3.15 3.15
3.17 3.18 3.21 3.21 3.24 3.24 3.34 3.38 3.38 3.40 3.40 3.41 3.41 3.42 3.42 3.44
3.46 3.51 3.54 3.54 3.56 3.67 3.67 3.68 3.68 3.68 3.71 3.72 3.73 3.74 3.74 3.75
3.75 3.83 3.84 3.87 3.89 3.89 3.90 3.90 3.91 3.91 3.93 3.98 3.98 3.98 3.98 3.98
4.09 4.09 4.10 4.10 4.13 4.14 4.16 4.17 4.17 4.17 4.17 4.24 4.26 4.26 4.26 4.26
4.32 4.41 4.41 4.42 4.44 4.46 4.47 4.47 4.47 4.48 4.48 4.50 4.50 4.51 4.51 4.62
4.63 4.63 4.76 4.79 4.79 4.84 4.84 4.84 4.84 4.86 5.16 5.18 5.18 5.18 5.18 5.19
5.19 5.20 5.20 5.20 5.21 5.21 5.21 5.22 5.32 5.32 5.34 5.35 5.37 5.41 5.43 5.46
5.54 5.55 5.55 5.64 5.64 5.64 5.64 5.80 5.80 5.80 5.80 5.90 5.92 5.98 5.98 5.99
5.99 6.00 6.00 6.13 6.18 6.24 6.24 6.26 6.26 6.27 6.27 6.27 6.28 6.29 6.33 6.34
6.35 6.36 6.37 6.38 6.38 6.38 6.38 6.50 6.50 6.50 6.50 6.56 6.58 6.62 6.62 6.63
6.68 6.68 6.69 6.69 6.70 6.70 6.70 6.70 6.80 6.80 6.81 6.81 6.82 6.82 6.86 6.86
6.87 6.92 6.94 6.95 7.00 7.08 7.15 7.15 7.25 7.25 7.26 7.26 7.29 7.39 7.39 7.39
7.39 7.62 7.66 7.66 7.66 7.66 7.77 7.78 7.80 7.86 7.88 8.20 8.35 8.48 8.54 8.56
8.56 8.57 8.57 8.91 8.94 8.96 8.99 8.99 8.99 8.99 9.23 9.23 9.26 9.98 10.01 10.16
10.16 10.18 10.18 10.27 10.28 10.35 10.36 10.50 10.52 10.61 10.61 10.62 10.62 10.65 10.65 10.67
10.68 10.68 10.72 10.83 10.84 10.86 11.11 11.11 11.12 11.12 11.25 11.26 11.32
```

A mode of angular frequency ω has the mean square amplitude σ² = (ħ/2ω) coth(ħω/2kT), in coordinates weighted by the square root of the mass. Summed over the modes, that gives each element's root mean square displacement along one axis, in pm:

| T (K) | O | Na | Sb |
| --- | --- | --- | --- |
| 0 | 6.4 | 7.1 | 4.0 |
| 75 | 6.7 | 8.1 | 4.9 |
| 150 | 7.7 | 10.1 | 6.5 |
| 300 | 9.8 | 13.7 | 9.1 |
| 600 | 13.4 | 19.1 | 12.8 |

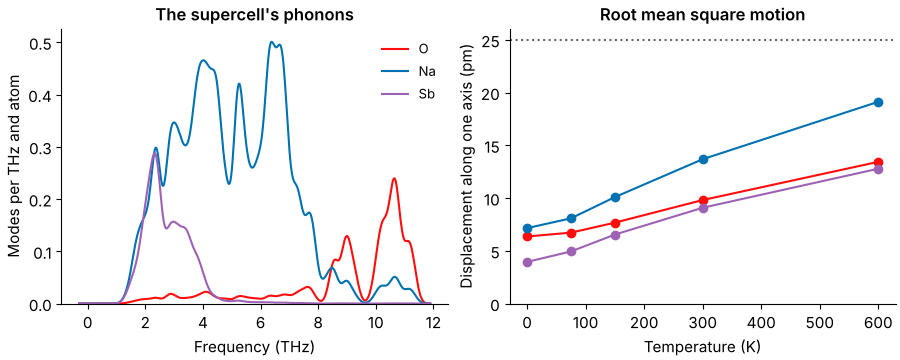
The phonons from which the supercell of 112 atoms is displaced, divided among the elements by their shares of each mode's kinetic energy (left), and each element's harmonic motion (right). Temperatures at which any element passes the dotted line aren't used.

Harmonic motion is taken as a guide only up to 25 pm, and the supercells are displaced as at 0, 300 and 600 K.

### The main supercell, of 112 atoms

At rest its 896 electrons fill 448 bands. VASP's settings, its cycles and its levels round the gap were:

```
ENCUT = 500
EDIFF = 3.36e-05
NBANDS = 549
ISMEAR = 0
SIGMA = 0.02
METAGGA = R2SCAN
LUSE_VDW = True
BPARAM = 11.95
CPARAM = 0.0093
ISYM = -1
```

```
       N       E                     dE             d eps       ncg     rms          rms(c)
DAV:   1    -0.863384801564E+03   -0.86338E+03   -0.19911E+01  2745   0.137E+01    0.307E+00
DAV:   2    -0.863345566791E+03    0.39235E-01   -0.27581E+00  4440   0.716E+00    0.141E+00
DAV:   3    -0.863291555393E+03    0.54011E-01   -0.28758E-01  3510   0.131E+00    0.719E-01
DAV:   4    -0.863285240826E+03    0.63146E-02   -0.21884E-02  4050   0.792E-01    0.411E-01
DAV:   5    -0.863277451489E+03    0.77893E-02   -0.16947E-02  3930   0.570E-01    0.164E-01
DAV:   6    -0.863277461140E+03   -0.96509E-05   -0.10420E-02  3705   0.238E-01    0.170E-01
DAV:   7    -0.863276093631E+03    0.13675E-02   -0.19587E-03  2535   0.136E-01    0.613E-02
DAV:   8    -0.863275233170E+03    0.86046E-03   -0.22551E-03  3180   0.964E-02    0.101E-01
DAV:   9    -0.863275094099E+03    0.13907E-03   -0.27822E-04  2235   0.100E-01    0.412E-02
DAV:  10    -0.863274976722E+03    0.11738E-03   -0.94413E-04  2475   0.765E-02    0.376E-02
DAV:  11    -0.863274929722E+03    0.47000E-04   -0.21164E-05  1530   0.495E-02    0.212E-02
DAV:  12    -0.863274894284E+03    0.35438E-04   -0.35387E-05  1530   0.538E-02    0.728E-03
DAV:  13    -0.863274911046E+03   -0.16762E-04   -0.23741E-05  1380   0.444E-02
   1 F= -.86327491E+03 E0= -.86327491E+03  d E =-.850087E-40
```

```
 k-point     2 :       0.0000    0.0000    0.0000
  band No.  band energies     occupation
    443       1.0809      2.00000
    444       1.1055      2.00000
    445       1.1064      2.00000
    446       1.1202      2.00000
    447       1.2528      2.00000
    448       1.2864      2.00000
    449       2.6504      0.00000
    450       3.2396      0.00000
    451       3.3780      0.00000
    452       3.6981      0.00000
    453       3.7028      0.00000
    454       3.7030      0.00000
```
The first 15 valence levels, from the gap outwards: 1.2864 1.2528 1.1202 1.1064 1.1055 1.0809 1.0644 0.9678 0.9678 0.9675 0.9674 0.9619 0.9618 0.9611 0.9611

In the supercell's zone the valence edge lies at Γ, and the conduction edge at Γ. The gap at rest is 2.6504 − 1.2864 = 1.3640 eV, the energy is −863.2749 eV, and the root mean square force 0.010 eV/Å.

Vibrations mix levels that are closer than a phonon's energy, which here reaches 47 meV. So each edge is followed as the mean of a group of levels, cut off at the widest spacing that starts within 47 meV of the edge and ends beyond 35 meV. That is the mean of 2 levels within 0.034 eV for the valence edge, at 1.2696 eV, and one level for the conduction edge, at 2.6504 eV. Their separation at rest is 1.3808 eV, and its change is taken as the gap's shift.

#### Main supercell at 0 K

Pattern 1, forward: 13 cycles, energy −861.3235 eV, root mean square force 0.252 eV/Å.

```
 k-point     2 :       0.0000    0.0000    0.0000
  band No.  band energies     occupation
    443       1.1026      2.00000
    444       1.1208      2.00000
    445       1.1468      2.00000
    446       1.1523      2.00000
    447       1.2621      2.00000
    448       1.3054      2.00000
    449       2.6417      0.00000
    450       3.2420      0.00000
    451       3.3806      0.00000
    452       3.6450      0.00000
    453       3.7059      0.00000
    454       3.7328      0.00000
```
The first 15 valence levels, from the gap outwards: 1.3054 1.2621 1.1523 1.1468 1.1208 1.1026 1.0841 1.0210 1.0007 0.9958 0.9808 0.9693 0.9632 0.9480 0.9298

Pattern 1, reversed: 12 cycles, energy −861.4593 eV, root mean square force 0.222 eV/Å.

```
 k-point     2 :       0.0000    0.0000    0.0000
  band No.  band energies     occupation
    443       1.1071      2.00000
    444       1.1198      2.00000
    445       1.1382      2.00000
    446       1.1733      2.00000
    447       1.2730      2.00000
    448       1.3060      2.00000
    449       2.6325      0.00000
    450       3.2148      0.00000
    451       3.3576      0.00000
    452       3.6410      0.00000
    453       3.6655      0.00000
    454       3.7342      0.00000
```
The first 15 valence levels, from the gap outwards: 1.3060 1.2730 1.1733 1.1382 1.1198 1.1071 1.0769 1.0036 0.9801 0.9707 0.9671 0.9567 0.9436 0.9255 0.9234

Pattern 2, forward: 12 cycles, energy −861.3592 eV, root mean square force 0.246 eV/Å.

```
 k-point     2 :       0.0000    0.0000    0.0000
  band No.  band energies     occupation
    443       1.1158      2.00000
    444       1.1331      2.00000
    445       1.1590      2.00000
    446       1.1683      2.00000
    447       1.2761      2.00000
    448       1.3235      1.99995
    449       2.6381      0.00000
    450       3.2304      0.00000
    451       3.3840      0.00000
    452       3.6642      0.00000
    453       3.6827      0.00000
    454       3.6910      0.00000
```
The first 15 valence levels, from the gap outwards: 1.3235 1.2761 1.1683 1.1590 1.1331 1.1158 1.0992 1.0225 1.0080 0.9971 0.9811 0.9730 0.9609 0.9500 0.9353

Pattern 2, reversed: 13 cycles, energy −861.4046 eV, root mean square force 0.235 eV/Å.

```
 k-point     2 :       0.0000    0.0000    0.0000
  band No.  band energies     occupation
    443       1.0970      2.00000
    444       1.1263      2.00000
    445       1.1376      2.00000
    446       1.1487      2.00000
    447       1.2611      2.00000
    448       1.3082      2.00000
    449       2.6367      0.00000
    450       3.2330      0.00000
    451       3.3558      0.00000
    452       3.6755      0.00000
    453       3.6842      0.00000
    454       3.6935      0.00000
```
The first 15 valence levels, from the gap outwards: 1.3082 1.2611 1.1487 1.1376 1.1263 1.0970 1.0728 1.0062 0.9828 0.9737 0.9612 0.9539 0.9428 0.9313 0.9168

Pattern 3, forward: 12 cycles, energy −861.4339 eV, root mean square force 0.229 eV/Å.

```
 k-point     2 :       0.0000    0.0000    0.0000
  band No.  band energies     occupation
    443       1.0956      2.00000
    444       1.1241      2.00000
    445       1.1438      2.00000
    446       1.1756      2.00000
    447       1.2679      2.00000
    448       1.3161      2.00000
    449       2.6365      0.00000
    450       3.2104      0.00000
    451       3.3629      0.00000
    452       3.6472      0.00000
    453       3.6807      0.00000
    454       3.7166      0.00000
```
The first 15 valence levels, from the gap outwards: 1.3161 1.2679 1.1756 1.1438 1.1241 1.0956 1.0779 1.0483 1.0413 0.9844 0.9525 0.9398 0.9272 0.9107 0.8964

Pattern 3, reversed: 14 cycles, energy −861.3586 eV, root mean square force 0.249 eV/Å.

```
 k-point     2 :       0.0000    0.0000    0.0000
  band No.  band energies     occupation
    443       1.0976      2.00000
    444       1.1144      2.00000
    445       1.1535      2.00000
    446       1.1728      2.00000
    447       1.2827      2.00000
    448       1.3091      2.00000
    449       2.6434      0.00000
    450       3.2359      0.00000
    451       3.3966      0.00000
    452       3.6614      0.00000
    453       3.7031      0.00000
    454       3.7177      0.00000
```
The first 15 valence levels, from the gap outwards: 1.3091 1.2827 1.1728 1.1535 1.1144 1.0976 1.0826 1.0448 1.0274 1.0190 0.9933 0.9850 0.9648 0.9243 0.8951

| Pattern | Separation, forward (eV) | Reversed (eV) | Their mean (eV) | Less that at rest (meV) | Valence edge's shift (meV) | Conduction edge's shift (meV) |
| --- | --- | --- | --- | --- | --- | --- |
| 1 | 1.3580 | 1.3430 | 1.3505 | −30.3 | +17.0 | −13.3 |
| 2 | 1.3383 | 1.3520 | 1.3452 | −35.6 | +22.6 | −13.0 |
| 3 | 1.3445 | 1.3475 | 1.3460 | −34.8 | +24.4 | −10.5 |

The mean shift of the gap is −33.6 meV, with a standard error of 1.6 meV over the 3 patterns.

#### Main supercell at 300 K

Pattern 1, forward: 12 cycles, energy −858.3243 eV, root mean square force 0.384 eV/Å.

```
 k-point     2 :       0.0000    0.0000    0.0000
  band No.  band energies     occupation
    443       1.1325      2.00000
    444       1.1570      2.00000
    445       1.1757      2.00000
    446       1.1933      2.00000
    447       1.2787      2.00000
    448       1.3342      1.99565
    449       2.6230      0.00000
    450       3.2321      0.00000
    451       3.3867      0.00000
    452       3.5937      0.00000
    453       3.6956      0.00000
    454       3.7442      0.00000
```
The first 15 valence levels, from the gap outwards: 1.3342 1.2787 1.1933 1.1757 1.1570 1.1325 1.1066 1.0527 1.0398 1.0224 1.0086 0.9918 0.9579 0.9514 0.9148

Pattern 1, reversed: 12 cycles, energy −858.7653 eV, root mean square force 0.322 eV/Å.

```
 k-point     2 :       0.0000    0.0000    0.0000
  band No.  band energies     occupation
    443       1.1273      2.00000
    444       1.1358      2.00000
    445       1.1713      2.00000
    446       1.2405      2.00000
    447       1.3168      2.00000
    448       1.3461      2.00000
    449       2.6115      0.00000
    450       3.1971      0.00000
    451       3.3405      0.00000
    452       3.6004      0.00000
    453       3.6413      0.00000
    454       3.7249      0.00000
```
The first 15 valence levels, from the gap outwards: 1.3461 1.3168 1.2405 1.1713 1.1358 1.1273 1.0867 1.0258 0.9871 0.9863 0.9678 0.9560 0.9336 0.9226 0.9110

Pattern 2, forward: 12 cycles, energy −858.4662 eV, root mean square force 0.379 eV/Å.

```
 k-point     2 :       0.0000    0.0000    0.0000
  band No.  band energies     occupation
    443       1.1446      2.00000
    444       1.1772      2.00000
    445       1.2048      2.00000
    446       1.2175      2.00000
    447       1.3033      2.00000
    448       1.3721      2.00000
    449       2.6162      0.00000
    450       3.2202      0.00000
    451       3.3807      0.00000
    452       3.6240      0.00000
    453       3.6555      0.00000
    454       3.6679      0.00000
```
The first 15 valence levels, from the gap outwards: 1.3721 1.3033 1.2175 1.2048 1.1772 1.1446 1.1285 1.0672 1.0313 1.0098 1.0069 0.9873 0.9771 0.9446 0.9364

Pattern 2, reversed: 14 cycles, energy −858.6556 eV, root mean square force 0.341 eV/Å.

```
 k-point     2 :       0.0000    0.0000    0.0000
  band No.  band energies     occupation
    443       1.1151      2.00000
    444       1.1516      2.00000
    445       1.1692      2.00000
    446       1.1884      2.00000
    447       1.2804      2.00000
    448       1.3375      2.00000
    449       2.6152      0.00000
    450       3.2214      0.00000
    451       3.3407      0.00000
    452       3.6305      0.00000
    453       3.6552      0.00000
    454       3.6829      0.00000
```
The first 15 valence levels, from the gap outwards: 1.3375 1.2804 1.1884 1.1692 1.1516 1.1151 1.0862 1.0183 0.9905 0.9836 0.9772 0.9577 0.9501 0.9380 0.8948

Pattern 3, forward: 13 cycles, energy −858.6204 eV, root mean square force 0.335 eV/Å.

```
 k-point     2 :       0.0000    0.0000    0.0000
  band No.  band energies     occupation
    443       1.1337      2.00000
    444       1.1428      2.00000
    445       1.1873      2.00000
    446       1.2412      2.00000
    447       1.2998      2.00000
    448       1.3438      1.99998
    449       2.6193      0.00000
    450       3.1824      0.00000
    451       3.3545      0.00000
    452       3.6016      0.00000
    453       3.6641      0.00000
    454       3.7169      0.00000
```
The first 15 valence levels, from the gap outwards: 1.3438 1.2998 1.2412 1.1873 1.1428 1.1337 1.0976 1.0682 1.0491 1.0124 0.9647 0.9363 0.9182 0.9061 0.8961

Pattern 3, reversed: 12 cycles, energy −858.4897 eV, root mean square force 0.364 eV/Å.

```
 k-point     2 :       0.0000    0.0000    0.0000
  band No.  band energies     occupation
    443       1.1217      2.00000
    444       1.1344      2.00000
    445       1.1859      2.00000
    446       1.2161      2.00000
    447       1.3083      2.00000
    448       1.3346      2.00000
    449       2.6231      0.00000
    450       3.2164      0.00000
    451       3.4059      0.00000
    452       3.6257      0.00000
    453       3.6771      0.00000
    454       3.7152      0.00000
```
The first 15 valence levels, from the gap outwards: 1.3346 1.3083 1.2161 1.1859 1.1344 1.1217 1.0981 1.0791 1.0532 1.0430 1.0116 1.0032 0.9618 0.9396 0.9027

| Pattern | Separation, forward (eV) | Reversed (eV) | Their mean (eV) | Less that at rest (meV) | Valence edge's shift (meV) | Conduction edge's shift (meV) |
| --- | --- | --- | --- | --- | --- | --- |
| 1 | 1.3166 | 1.2800 | 1.2983 | −82.5 | +49.4 | −33.1 |
| 2 | 1.2785 | 1.3063 | 1.2924 | −88.4 | +53.7 | −34.7 |
| 3 | 1.2975 | 1.3016 | 1.2996 | −81.2 | +52.0 | −29.2 |

The mean shift of the gap is −84.0 meV, with a standard error of 2.2 meV over the 3 patterns.

#### Main supercell at 600 K

Pattern 1, forward: 14 cycles, energy −853.4691 eV, root mean square force 0.596 eV/Å.

```
 k-point     2 :       0.0000    0.0000    0.0000
  band No.  band energies     occupation
    443       1.1670      2.00000
    444       1.1971      2.00000
    445       1.2107      2.00000
    446       1.2417      2.00000
    447       1.3082      2.00000
    448       1.3736      2.00000
    449       2.5960      0.00000
    450       3.2089      0.00000
    451       3.3889      0.00000
    452       3.5291      0.00000
    453       3.6768      0.00000
    454       3.7459      0.00000
```
The first 15 valence levels, from the gap outwards: 1.3736 1.3082 1.2417 1.2107 1.1971 1.1670 1.1372 1.0876 1.0721 1.0484 1.0442 1.0092 0.9675 0.9645 0.9249

Pattern 1, reversed: 12 cycles, energy −854.6201 eV, root mean square force 0.466 eV/Å.

```
 k-point     2 :       0.0000    0.0000    0.0000
  band No.  band energies     occupation
    443       1.1545      2.00000
    444       1.1704      2.00000
    445       1.2032      2.00000
    446       1.2798      2.00000
    447       1.3810      2.00000
    448       1.4343      2.00000
    449       2.5816      0.00000
    450       3.1782      0.00000
    451       3.3205      0.00000
    452       3.5542      0.00000
    453       3.6010      0.00000
    454       3.7088      0.00000
```
The first 15 valence levels, from the gap outwards: 1.4343 1.3810 1.2798 1.2032 1.1704 1.1545 1.1016 1.0497 1.0093 1.0064 0.9801 0.9642 0.9529 0.9234 0.9079

Pattern 2, forward: 13 cycles, energy −853.8851 eV, root mean square force 0.592 eV/Å.

```
 k-point     2 :       0.0000    0.0000    0.0000
  band No.  band energies     occupation
    443       1.1832      2.00000
    444       1.2310      2.00000
    445       1.2566      2.00000
    446       1.2700      2.00000
    447       1.3543      2.00000
    448       1.4420      2.00000
    449       2.5852      0.00000
    450       3.1984      0.00000
    451       3.3636      0.00000
    452       3.5687      0.00000
    453       3.6145      0.00000
    454       3.6362      0.00000
```
The first 15 valence levels, from the gap outwards: 1.4420 1.3543 1.2700 1.2566 1.2310 1.1832 1.1675 1.1071 1.0642 1.0420 1.0303 1.0214 0.9927 0.9734 0.9596

Pattern 2, reversed: 12 cycles, energy −854.4116 eV, root mean square force 0.492 eV/Å.

```
 k-point     2 :       0.0000    0.0000    0.0000
  band No.  band energies     occupation
    443       1.1414      2.00000
    444       1.1884      2.00000
    445       1.2125      2.00000
    446       1.2399      2.00000
    447       1.3085      2.00000
    448       1.3861      2.00000
    449       2.5856      0.00000
    450       3.2112      0.00000
    451       3.3249      0.00000
    452       3.5701      0.00000
    453       3.6197      0.00000
    454       3.6604      0.00000
```
The first 15 valence levels, from the gap outwards: 1.3861 1.3085 1.2399 1.2125 1.1884 1.1414 1.1126 1.0444 1.0121 1.0079 1.0044 0.9780 0.9721 0.9546 0.9053

Pattern 3, forward: 12 cycles, energy −854.2556 eV, root mean square force 0.489 eV/Å.

```
 k-point     2 :       0.0000    0.0000    0.0000
  band No.  band energies     occupation
    443       1.1499      2.00000
    444       1.1934      2.00000
    445       1.2392      2.00000
    446       1.3143      2.00000
    447       1.3467      2.00000
    448       1.3914      2.00000
    449       2.5919      0.00000
    450       3.1485      0.00000
    451       3.3321      0.00000
    452       3.5422      0.00000
    453       3.6345      0.00000
    454       3.7058      0.00000
```
The first 15 valence levels, from the gap outwards: 1.3914 1.3467 1.3143 1.2392 1.1934 1.1499 1.1319 1.1088 1.0584 1.0526 0.9873 0.9681 0.9279 0.9099 0.8967

Pattern 3, reversed: 12 cycles, energy −853.9037 eV, root mean square force 0.544 eV/Å.

```
 k-point     2 :       0.0000    0.0000    0.0000
  band No.  band energies     occupation
    443       1.1485      2.00000
    444       1.1814      2.00000
    445       1.2249      2.00000
    446       1.2688      2.00000
    447       1.3517      2.00000
    448       1.3766      2.00000
    449       2.5970      0.00000
    450       3.1913      0.00000
    451       3.4159      0.00000
    452       3.5844      0.00000
    453       3.6474      0.00000
    454       3.7081      0.00000
```
The first 15 valence levels, from the gap outwards: 1.3766 1.3517 1.2688 1.2249 1.1814 1.1485 1.1462 1.1111 1.0896 1.0624 1.0432 1.0270 0.9737 0.9674 0.9161

| Pattern | Separation, forward (eV) | Reversed (eV) | Their mean (eV) | Less that at rest (meV) | Valence edge's shift (meV) | Conduction edge's shift (meV) |
| --- | --- | --- | --- | --- | --- | --- |
| 1 | 1.2551 | 1.1740 | 1.2145 | −166.3 | +104.7 | −61.6 |
| 2 | 1.1870 | 1.2383 | 1.2127 | −168.1 | +103.1 | −65.0 |
| 3 | 1.2228 | 1.2329 | 1.2278 | −152.9 | +97.0 | −55.9 |

The mean shift of the gap is −162.4 meV, with a standard error of 4.8 meV over the 3 patterns.

### The small supercell, of 56 atoms

At rest its 448 electrons fill 224 bands. VASP's settings, its cycles and its levels round the gap were:

```
ENCUT = 500
EDIFF = 1.68e-05
NBANDS = 275
ISMEAR = 0
SIGMA = 0.02
METAGGA = R2SCAN
LUSE_VDW = True
BPARAM = 11.95
CPARAM = 0.0093
ISYM = -1
```

```
       N       E                     dE             d eps       ncg     rms          rms(c)
DAV:   1    -0.431937545529E+03   -0.43194E+03   -0.10340E+01  1635   0.138E+01    0.213E+00
DAV:   2    -0.431853859671E+03    0.83686E-01   -0.10090E+00  2130   0.679E+00    0.104E+00
DAV:   3    -0.431832338105E+03    0.21522E-01   -0.22653E-01  1995   0.159E+00    0.755E-01
DAV:   4    -0.431828803475E+03    0.35346E-02   -0.12773E-02  2160   0.776E-01    0.521E-01
DAV:   5    -0.431822158003E+03    0.66455E-02   -0.28670E-02  1605   0.893E-01    0.241E-01
DAV:   6    -0.431822858520E+03   -0.70052E-03   -0.16581E-02  1995   0.523E-01    0.187E-01
DAV:   7    -0.431821922841E+03    0.93568E-03   -0.23576E-03  1620   0.207E-01    0.488E-02
DAV:   8    -0.431821293167E+03    0.62967E-03   -0.85404E-04  1650   0.973E-02    0.325E-02
DAV:   9    -0.431821321170E+03   -0.28004E-04   -0.12585E-04  1215   0.103E-01    0.702E-03
DAV:  10    -0.431821300440E+03    0.20730E-04   -0.10648E-04  1185   0.414E-02    0.177E-02
DAV:  11    -0.431821300074E+03    0.36625E-06   -0.38019E-06   750   0.348E-02    0.183E-02
DAV:  12    -0.431821316432E+03   -0.16359E-04   -0.29013E-06   705   0.238E-02
   1 F= -.43182132E+03 E0= -.43182132E+03  d E =-.778923E-29
```

```
 k-point     2 :       0.0000    0.0000    0.0000
  band No.  band energies     occupation
    219       0.9827      2.00000
    220       1.0603      2.00000
    221       1.0697      2.00000
    222       1.1176      2.00000
    223       1.2407      2.00000
    224       1.2786      1.99999
    225       2.6482      0.00000
    226       3.2387      0.00000
    227       3.3741      0.00000
    228       3.6943      0.00000
    229       4.2003      0.00000
    230       4.2003      0.00000
```
The first 9 valence levels, from the gap outwards: 1.2786 1.2407 1.1176 1.0697 1.0603 0.9827 0.9827 0.9814 0.9814

In the supercell's zone the valence edge lies at Γ, and the conduction edge at Γ. The gap at rest is 2.6482 − 1.2786 = 1.3696 eV, the energy is −431.8213 eV, and the root mean square force 0.011 eV/Å.

Vibrations mix levels that are closer than a phonon's energy, which here reaches 47 meV. So each edge is followed as the mean of a group of levels, cut off at the widest spacing that starts within 47 meV of the edge and ends beyond 35 meV. That is the mean of 2 levels within 0.038 eV for the valence edge, at 1.2596 eV, and one level for the conduction edge, at 2.6482 eV. Their separation at rest is 1.3886 eV, and its change is taken as the gap's shift.

#### Small supercell at 300 K

Pattern 1, forward: 13 cycles, energy −429.4624 eV, root mean square force 0.340 eV/Å.

```
 k-point     2 :       0.0000    0.0000    0.0000
  band No.  band energies     occupation
    219       1.0379      2.00000
    220       1.0834      2.00000
    221       1.0960      2.00000
    222       1.2058      2.00000
    223       1.2993      2.00000
    224       1.3445      1.99997
    225       2.6272      0.00000
    226       3.2248      0.00000
    227       3.4153      0.00000
    228       3.7093      0.00000
    229       4.0844      0.00000
    230       4.1258      0.00000
```
The first 9 valence levels, from the gap outwards: 1.3445 1.2993 1.2058 1.0960 1.0834 1.0379 0.9822 0.9515 0.8838

Pattern 1, reversed: 12 cycles, energy −429.4182 eV, root mean square force 0.364 eV/Å.

```
 k-point     2 :       0.0000    0.0000    0.0000
  band No.  band energies     occupation
    219       1.0267      2.00000
    220       1.0596      2.00000
    221       1.1183      2.00000
    222       1.1908      2.00000
    223       1.2667      2.00000
    224       1.3108      2.00000
    225       2.6237      0.00000
    226       3.2066      0.00000
    227       3.3734      0.00000
    228       3.6489      0.00000
    229       4.1123      0.00000
    230       4.1720      0.00000
```
The first 9 valence levels, from the gap outwards: 1.3108 1.2667 1.1908 1.1183 1.0596 1.0267 1.0143 0.9395 0.8960

Pattern 2, forward: 13 cycles, energy −429.5061 eV, root mean square force 0.325 eV/Å.

```
 k-point     2 :       0.0000    0.0000    0.0000
  band No.  band energies     occupation
    219       1.0267      2.00000
    220       1.0558      2.00000
    221       1.0665      2.00000
    222       1.2542      2.00000
    223       1.2670      2.00000
    224       1.3207      1.63132
    225       2.6084      0.00000
    226       3.1846      0.00000
    227       3.3462      0.00000
    228       3.6654      0.00000
    229       4.0849      0.00000
    230       4.1733      0.00000
```
The first 9 valence levels, from the gap outwards: 1.3207 1.2670 1.2542 1.0665 1.0558 1.0267 0.9931 0.9483 0.8925

Pattern 2, reversed: 13 cycles, energy −429.3748 eV, root mean square force 0.376 eV/Å.

```
 k-point     2 :       0.0000    0.0000    0.0000
  band No.  band energies     occupation
    219       1.0468      2.00000
    220       1.0554      2.00000
    221       1.0841      2.00000
    222       1.1998      2.00000
    223       1.2958      2.00000
    224       1.3455      1.96641
    225       2.6161      0.00000
    226       3.2620      0.00000
    227       3.4280      0.00000
    228       3.7017      0.00000
    229       4.0486      0.00000
    230       4.1416      0.00000
```
The first 9 valence levels, from the gap outwards: 1.3455 1.2958 1.1998 1.0841 1.0554 1.0468 1.0207 0.9243 0.8846

| Pattern | Separation, forward (eV) | Reversed (eV) | Their mean (eV) | Less that at rest (meV) | Valence edge's shift (meV) | Conduction edge's shift (meV) |
| --- | --- | --- | --- | --- | --- | --- |
| 1 | 1.3053 | 1.3350 | 1.3201 | −68.4 | +45.7 | −22.8 |
| 2 | 1.3146 | 1.2954 | 1.3050 | −83.6 | +47.6 | −36.0 |

The mean shift of the gap is −76.0 meV, with a standard error of 7.6 meV over the 2 patterns.

### Wider groups of levels

Displacements also make the edge's levels repel those a little further out. That narrows the gap in the real crystal too, but a supercell holds only a few of those levels, and one that happens to lie close can push far too hard. In a flat band the outermost level is also just that of the site which the displacements favour most. The mean of a wider group, cut off at the widest spacing between 0.15 and 0.35 eV from the edge, has none of these effects among its own levels, real or not, though it keeps those with deeper ones, and may take in other bands that move differently. Its difference from the edge's own shift is counted as an error. In the main supercell the wide groups have 15 and 1 of the valence and conduction levels, whose means lie 1.6015 eV apart at rest. In the small supercell the wide groups have 9 and 1 of the valence and conduction levels, whose means lie 1.5710 eV apart at rest.

| Supercell | T (K) | Pattern | Separation, forward (eV) | Reversed (eV) | Their mean less that at rest (meV) |
| --- | --- | --- | --- | --- | --- |
| Main | 0 | 1 | 1.5762 | 1.5748 | −26.0 |
| Main | 0 | 2 | 1.5646 | 1.5820 | −28.2 |
| Main | 0 | 3 | 1.5764 | 1.5723 | −27.2 |
| Main | 300 | 1 | 1.5352 | 1.5372 | −65.4 |
| Main | 300 | 2 | 1.5156 | 1.5460 | −70.7 |
| Main | 300 | 3 | 1.5395 | 1.5302 | −66.7 |
| Main | 600 | 1 | 1.4791 | 1.4804 | −121.8 |
| Main | 600 | 2 | 1.4455 | 1.4877 | −134.9 |
| Main | 600 | 3 | 1.4801 | 1.4711 | −125.9 |
| Small | 300 | 1 | 1.5289 | 1.5323 | −40.4 |
| Small | 300 | 2 | 1.5168 | 1.5209 | −52.2 |

### The amplitudes against DFT's forces

The displaced supercells also test the amplitudes. DFT's forces F do the work W = −F·u against the displacements u, which for harmonic motion is twice the energy E above rest. So 2E − W/2 is the quadratic part of DFT's energy, which should equal the potential's harmonic energy, and W/2 − E is the quartic part.

| T (K) | Pattern | Potential's harmonic energy (eV) | E, mean of the pair (eV) | W, mean of the pair (eV) | Quadratic part (eV) | Quartic part (eV) |
| --- | --- | --- | --- | --- | --- | --- |
| 0 | 1 | 1.832 | 1.883 | 3.812 | 1.861 | 0.022 |
| 0 | 2 | 1.832 | 1.893 | 3.834 | 1.869 | 0.024 |
| 0 | 3 | 1.832 | 1.879 | 3.821 | 1.847 | 0.032 |
| 300 | 1 | 4.616 | 4.730 | 9.768 | 4.576 | 0.154 |
| 300 | 2 | 4.616 | 4.714 | 9.713 | 4.572 | 0.142 |
| 300 | 3 | 4.616 | 4.720 | 9.725 | 4.577 | 0.143 |
| 600 | 1 | 8.768 | 9.230 | 19.646 | 8.638 | 0.593 |
| 600 | 2 | 8.768 | 9.127 | 19.215 | 8.646 | 0.481 |
| 600 | 3 | 8.768 | 9.195 | 19.530 | 8.626 | 0.570 |

The mean work over twice the potential's mean harmonic energy is r = 1.043 at 0 K, r = 1.055 at 300 K and r = 1.110 at 600 K. A ratio above 1, from either part, means that DFT's own amplitudes would be smaller. Their squares, and with them the shift, go as 1/√r at 0 K and nearer to 1/r when warm.

### Polar waves longer than the supercell

A periodic supercell holds no wave longer than itself, and so misses the long-range field of those longitudinal optical phonons, which binds a free electron and a free hole. That part is added by Fröhlich's model, to lowest order, over a sphere of wave vectors with the volume of the supercell's zone. Its radius is q = (6π²/2377)^(1/3) = 0.2921 Å⁻¹. A phonon of energy ħω and strength s moves an edge of mass m into the gap by s (e²k/π) [(n + 1) arctan(q/k) + (n/2) ln|(q − k)/(q + k)|], where k = √(2mω/ħ), n is its Bose occupation and e² = 14.400 eV Å. The second term, for absorption, works against the first, so this part need not grow on warming. Its singularity at q = k is rounded off over a tenth of k.

The phonons and strengths are the poles of the inverse of the direction-averaged permittivity, from this structure's Born charges, modes at Γ and electronic permittivity, ε∞ = 5.807. Those three are taken from the calculation of the permittivity and Born charges, by perturbation theory and finite displacements. The strengths add up to 0.0901, which is 1/ε∞ less the inverse of the static permittivity. The bands' curvatures are second differences of VASP's r²SCAN levels in the relaxed structure, at each edge and 0.05 Å⁻¹ to either side of it:

| Inverse mass (1/mₑ) | Along x | Along y | Along z |
| --- | --- | --- | --- |
| Holes | 0.357 | −0.063 | 4.011 |
| Electrons | 6.604 | 5.449 | 5.533 |

The masses are the inverses of these, and are capped at 50 electron masses. An inverse mass under 0.1 means that the level moves by under 1 meV over that step, or the wrong way, so it shows little more than that the band is flat there. The formula is averaged over 400 directions d, along each of which the inverse mass is the sum of d²/m over x, y and z.

| Phonon (meV) | Strength s | Hole at 0 K (meV) | Electron at 0 K (meV) | Hole at 300 K (meV) | Electron at 300 K (meV) | Hole at 600 K (meV) | Electron at 600 K (meV) |
| --- | --- | --- | --- | --- | --- | --- | --- |
| 6.49 | 0.0002 | 0.1 | 0.0 | 0.3 | 0.1 | 0.5 | 0.2 |
| 7.84 | 0.0009 | 0.3 | 0.1 | 1.0 | 0.5 | 1.8 | 0.8 |
| 11.18 | 0.0002 | 0.1 | 0.0 | 0.1 | 0.1 | 0.3 | 0.1 |
| 11.62 | 0.0003 | 0.1 | 0.1 | 0.3 | 0.1 | 0.5 | 0.2 |
| 12.53 | 0.0023 | 0.9 | 0.4 | 1.9 | 0.9 | 3.2 | 1.7 |
| 13.06 | 0.0062 | 2.5 | 1.0 | 5.1 | 2.5 | 8.4 | 4.4 |
| 13.95 | 0.0049 | 2.0 | 0.8 | 3.9 | 1.9 | 6.4 | 3.4 |
| 14.72 | 0.0106 | 4.5 | 1.8 | 8.3 | 4.1 | 13.5 | 7.1 |
| 15.45 | 0.0032 | 1.4 | 0.6 | 2.5 | 1.2 | 4.0 | 2.1 |
| 16.01 | 0.0016 | 0.7 | 0.3 | 1.3 | 0.6 | 2.0 | 1.1 |
| 17.80 | 0.0004 | 0.2 | 0.1 | 0.3 | 0.1 | 0.4 | 0.2 |
| 18.75 | 0.0042 | 1.9 | 0.8 | 3.1 | 1.5 | 4.7 | 2.6 |
| 19.68 | 0.0079 | 3.7 | 1.6 | 5.7 | 2.9 | 8.6 | 4.7 |
| 22.97 | 0.0003 | 0.1 | 0.1 | 0.2 | 0.1 | 0.3 | 0.2 |
| 24.88 | 0.0021 | 1.1 | 0.5 | 1.5 | 0.7 | 2.1 | 1.2 |
| 26.77 | 0.0020 | 1.1 | 0.5 | 1.4 | 0.7 | 1.9 | 1.1 |
| 28.51 | 0.0032 | 1.7 | 0.8 | 2.2 | 1.1 | 3.0 | 1.7 |
| 29.78 | 0.0009 | 0.5 | 0.2 | 0.6 | 0.3 | 0.8 | 0.5 |
| 32.86 | 0.0017 | 0.9 | 0.4 | 1.1 | 0.6 | 1.5 | 0.9 |
| 34.63 | 0.0002 | 0.1 | 0.0 | 0.1 | 0.1 | 0.2 | 0.1 |
| 36.96 | 0.0029 | 1.7 | 0.8 | 1.9 | 1.0 | 2.4 | 1.4 |
| 38.68 | 0.0058 | 3.4 | 1.6 | 3.9 | 2.0 | 4.8 | 2.8 |
| 44.66 | 0.0006 | 0.3 | 0.2 | 0.4 | 0.2 | 0.4 | 0.3 |
| 47.91 | 0.0276 | 17.7 | 8.3 | 18.9 | 9.7 | 22.1 | 13.1 |
| Sum | 0.0901 | 47.1 | 20.9 | 66.0 | 33.0 | 93.7 | 51.9 |

Both edges move into the gap, so its shift is minus their sum. A band isn't parabolic over the whole sphere, so the sum is repeated with every mass halved and doubled, and the larger change is its error bar.

| T (K) | Shift of the gap (meV) | With the masses halved | Doubled | Error bar |
| --- | --- | --- | --- | --- |
| 0 | −68.0 | −51.7 | −87.5 | 19.5 |
| 300 | −99.0 | −78.0 | −121.2 | 22.2 |
| 600 | −145.6 | −118.1 | −170.8 | 27.6 |

Fröhlich's coupling constant, the sum of s e²k/2ħω averaged over directions, is 2.61 for holes and 0.89 for electrons with these masses. The carriers' calculation uses its own bands' thermally averaged masses and one effective phonon, so its constants differ.

### Thermal expansion

The supercells keep the static lattice. In the calculation of compression and biaxial strain, VASP's relaxations under pressure changed this polymorph's gap by dE/d ln V = −3.45 eV. The calculation of thermal expansion and heat capacity works to first order in the phonons' Grüneisen tensors, in the structure search's learned potential, which isn't PET-MAD. It gave the volume's expansion coefficient, in 10⁻⁶/K, as 66.9 at 100 K, 86.6 at 200 K, 92.2 at 300 K, 94.4 at 400 K and 96.0 at 600 K. That is joined by straight lines from zero at 0 K and integrated. This leaves out the expansion by zero-point motion, and takes the cell to swell in the shape in which it shrinks under pressure.

| T (K) | ΔV/V | Shift of the gap (meV) |
| --- | --- | --- |
| 300 | 0.01996 | −3.45 eV × 0.01996 = −68.9 |
| 600 | 0.04833 | −3.45 eV × 0.04833 = −167.0 |

### Error bars and the sum

The sampling error is the standard error over the patterns. The error from the choice of levels is the difference from the wide groups' mean shifts, of −27.1 meV at 0 K, −67.6 meV at 300 K and −127.6 meV at 600 K. The error from the size is the difference between the two supercells' wide groups at 300 K, |−67.6 − (−46.3)| = 21.3 meV, or that difference's standard error of 6.1 meV if it is more. It includes the smaller supercell's sampling noise and its coarser sum over the electrons' wave vectors, and tests no direction in which the two are equally long. At another temperature it is multiplied by the ratio of the wide groups' shifts, capped at 2. The error from the amplitudes is the shift times |1/√r − 1| at 0 K, and times |1/r − 1| above.

| T (K) | Sampling (meV) | Choice of levels (meV) | Supercell's size, by the wider groups (meV) | Amplitudes (meV) | In quadrature (meV) | DFT's restoring work over the harmonic one |
| --- | --- | --- | --- | --- | --- | --- |
| 0 | 1.6 | 6.4 | 8.6 | 0.7 | 10.9 | 1.04 |
| 300 | 2.2 | 16.5 | 21.3 | 4.3 | 27.4 | 1.05 |
| 600 | 4.8 | 34.9 | 40.3 | 16.1 | 55.9 | 1.11 |

The parts add up as follows, and their bars in quadrature.

| T (K) | In the supercell (meV) | By longer polar waves (meV) | By expansion (meV) | In all (meV) |
| --- | --- | --- | --- | --- |
| 0 | −34 ± 11 | −68 ± 19 | 0 | −102 ± 22 |
| 300 | −84 ± 27 | −99 ± 22 | −69 | −252 ± 35 |
| 600 | −162 ± 56 | −146 ± 28 | −167 | −475 ± 62 |

Between 300 and 600 K the slope is (−475 − (−252))/300 = −0.743 meV/K. The patterns' own slopes in the supercell are −0.279, −0.266 and −0.239 meV/K, with a standard error of 0.012. The errors from the levels, the size and the amplitudes change between those temperatures by 0.061, 0.063 and 0.039 meV/K, and all four in quadrature give ±0.097 meV/K.

If one phonon of energy E did it all, the supercell's shift would be A coth(E/2kT). A least-squares fit to the three temperatures gives A = −33.5 meV and E = 21.7 meV, and misses by at most 0.5 meV. Fitted one at a time, the patterns give 18.9, 22.3 and 24.0 meV, a standard error of 1.5. Fitted in the same way, the wider groups of levels give 22.4. The supercell's mean phonon has 22.0 meV.

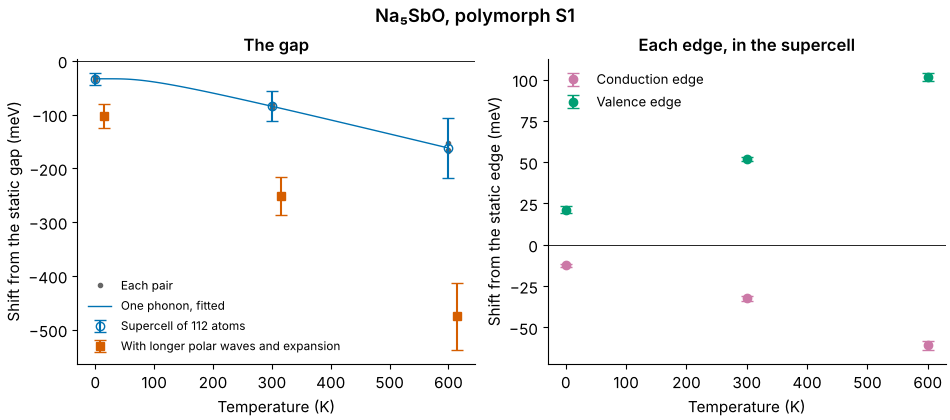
The gap's shift from its value with the atoms at rest, with its error bars (left), and each edge's shift in the main supercell, with its standard error (right). Points of one temperature are set a little apart.

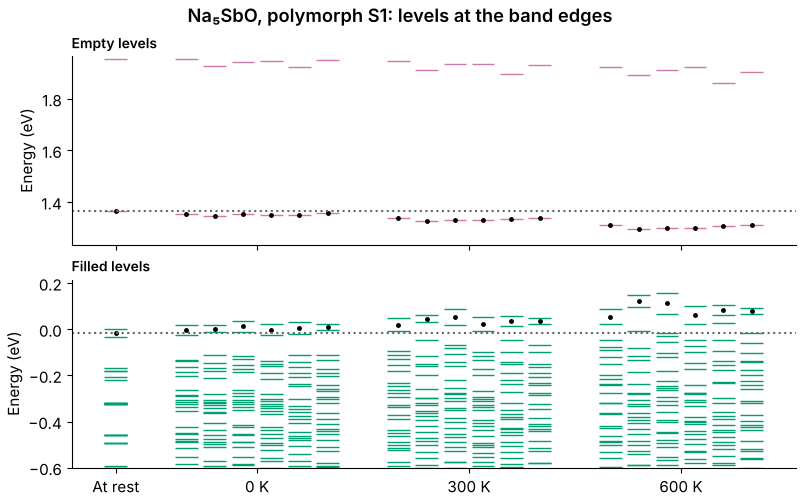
The levels at each band edge's wave vector in the main supercell, at rest and in each displaced arrangement that is used, measured from the highest filled level at rest. Black dots are the means that stand for the edges, and the dotted lines are those at rest.

### Limits

No bar covers the functional's error in the coupling, or the error of the expansion's part. Self-trapping and spin–orbit coupling are left out. Each edge is followed at one wave vector, and another may pass it.

The longer polar waves' part is for a free electron and a free hole, and would be smaller for a bound pair. Its bar is from halving and doubling the masses.

The expansion by zero-point motion is left out.

### Wall time and hardware

Phonons by finite displacements in PET-MAD, supercells of 112 and 56 atoms: 83 s of wall time on 16 virtual x86-64 CPUs (AMD EPYC), loading included
VASP, r²SCAN+rVV10, self-consistent supercell of 112 atoms: a median of 22 min of wall time each (15 to 43 over 19 runs, to the nearest minute), on 60 virtual x86-64 CPUs of shared hosts
VASP, r²SCAN+rVV10, self-consistent supercell of 56 atoms: a median of 3 min of wall time each (2 to 7 over 5 runs, to the nearest minute), on 60 virtual x86-64 CPUs of shared hosts
